# The electronic properties of each polymorph of ZrTa2In3F23

The nominal charges in ZrTa2In3F23 are Zr +4, Ta +5, In +3 and F -1. A search with a learned interatomic potential found its low states, of which a few were chosen to stand for the rest. The states were relaxed in DFT (VASP 6.6.1, r²SCAN+rVV10, PAW, a cutoff of 600 eV, no spin-orbit coupling and no U), keeping their symmetry. They were picked by the potential's energies, as the lowest states of the close polymorphs and of some unlike ones, with samples of the orderings, so some low states are left out. The relaxations used a coarser k-mesh than the final energies and bands. A structure is given by its space group, its conventional cell in Å and degrees, and one atom of each site, with its Wyckoff position and fractional coordinates. Wave vectors and meshes refer to the primitive cell that was calculated, which isn't always the one printed. An atom's neighbours are those within 1.2 times the distance of its nearest, with each distance scaled by the two atoms' covalent radii, and any within the sum of those radii.

The states, with their space group (at a looser tolerance than in the listed structures), their energy in meV per atom above the lowest in DFT and in the learned potential, their volume in Å³/atom, and their r²SCAN+rVV10 gap in eV:
S218 (an ordered state), P1: 0.0, +8.1, 12.27, 5.48 (9.83 in the hybrid), not fully relaxed
S127 (an ordered state), P1: +1.7, +6.0, 12.84, 5.37 (9.77 in the hybrid)
F2-1 (one ordering of polymorph F2), P1: +6.2, +1.0, 13.76, 5.53 (9.83 in the hybrid), not fully relaxed
F1-1 (one ordering of polymorph F1), P1: +6.2, 0.0, 14.10, 5.58 (9.93 in the hybrid)
S6 (an ordered state), P1: +8.1, +1.7, 14.06, 5.21 (9.49 in the hybrid)
S17 (an ordered state), P1: +8.3, +2.3, 13.99, 5.30 (9.65 in the hybrid), not fully relaxed
F3-1 (one ordering of polymorph F3), P1: +8.3, +1.3, 14.41, 5.56 (9.89 in the hybrid)
S13 (an ordered state), P1: +8.6, +2.2, 13.99, 5.50 (9.81 in the hybrid), not fully relaxed
S18 (an ordered state), P1: +8.8, +2.4, 14.11, 5.35 (9.66 in the hybrid)
F2-3 (an ordering of polymorph F2), P1: +9.2, +4.0, 13.77, 5.48 (9.77 in the hybrid)
S12 (an ordered state), P1: +9.7, +2.2, 14.21, 5.09 (9.38 in the hybrid)
S34 (an ordered state), P1: +10.4, +3.0, 14.25, 5.37 (9.63 in the hybrid)
S66 (an ordered state), P1: +11.1, +4.2, 13.91, 5.37 (9.68 in the hybrid)
S57 (an ordered state), P1: +11.6, +3.9, 14.04, 5.47 (9.76 in the hybrid), not fully relaxed
S906 (an ordered state), P1: +17.6, +17.6, 13.78, 5.62 (10.01 in the hybrid)
F1-SQS (a special quasirandom structure of polymorph F1), P1: +38.8, +34.9, 14.14, 4.42 (8.62 in the hybrid), not fully relaxed
The hybrid's share of exact exchange is 1/ε∞. For F1-1, S6, S127, S906, F1-SQS, S12, F2-1, F2-3, F3-1, S34, S66, S57, S13, S17 and S18 it was taken from another low structure's ε∞. Any other ordering takes its framework's.

The polymorphs in DFT, with the static energy of the lowest state calculated for each, in meV per atom above the lowest of all and then against the competing mixture:
S218: 0.0, +13.1
S127: +1.7, +14.9
F2: +6.2, +19.3
F1: +6.2, +19.3
S6: +8.1, +21.2
S17: +8.3, +21.4
F3: +8.3, +21.5
S13: +8.6, +21.7
S18: +8.8, +21.9
S12: +9.7, +22.8
S34: +10.4, +23.5
S66: +11.1, +24.2
S57: +11.6, +24.7
S906: +17.6, +30.8
In static DFT ZrTa2In3F23 lies 13.1 meV/atom above InF3, TaF5 and Zr3InF15, which are DFT's lowest mixture of the solids that the potential put in a mixture at any temperature. With the potential's free energies shifted by DFT, the lowest polymorph with DFT and its free energy above the products in meV per atom are S218 at +17.2 at 100 K, F2 at +17.7 at 300 K, F2 at +16.9 at 450 K, F2 at +17.8 at 600 K and F2 at +48.7 at 900 K. On that basis, at 100, 300 and 450 K ZrTa2In3F23 is unstable, and would split into InF3, TaF5 and Zr3InF15; at 600 K it is unstable, and would split into InF3, Zr3InF15 and Ta4F20 gas; at 900 K it is unstable, and would split into InF3, Zr3InF15 and TaF5 gas.

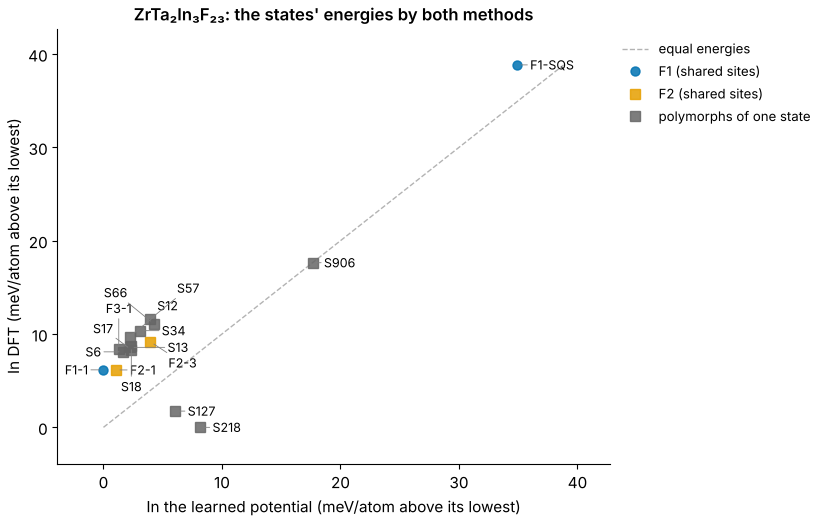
The static energies of the 16 states calculated in r²SCAN+rVV10 against the learned potential's, by polymorph. DFT puts S218 lowest, and the potential's lowest of these, F1-1, 6.2 meV/atom above it. After a common shift the two differ by 4.4 meV/atom, as a root mean square.

## Each polymorph's properties

Each polymorph has its own properties, averaged over its own orderings and no others. An ordering's share is the potential's, for all the orderings that it stands for, times the Boltzmann factor of what DFT changes in the energy of its cell. Where one ordering's DFT energy is rough, its polymorph keeps the potential's shares, and DFT moves no weight. An error of 1 meV per atom in a large cell is several kT, so DFT's shares can fall on one ordering by chance, and the average under the potential's own shares follows in brackets. The spread is that over the orderings. The polymorphs' properties are for static structures, with no thermal expansion and no shift of the gap by vibrations.

Polymorph S218, which is taken as one ordered structure:
volume: 12.27 Å³/atom
r²SCAN+rVV10 gap: 5.482 eV
r²SCAN+rVV10 direct gap: 5.489 eV
gap in the hybrid: 9.825 eV
mean inverse hole mass: 0.15 per electron mass
mean inverse electron mass: 0.08 per electron mass
framework's ε∞: 2.57

Polymorph S127, which is taken as one ordered structure:
volume: 12.84 Å³/atom
r²SCAN+rVV10 gap: 5.375 eV
r²SCAN+rVV10 direct gap: 5.375 eV
gap in the hybrid: 9.767 eV
mean inverse hole mass: 0.02 per electron mass
mean inverse electron mass: 1.09 per electron mass

Polymorph F2 at 100 K: F2-1 100%. That is 1.0 effective orderings, and the weights are the potential's.
volume: 13.76 Å³/atom
r²SCAN+rVV10 gap: 5.530 eV
r²SCAN+rVV10 direct gap: 5.571 eV
gap in the hybrid: 9.829 eV
mean inverse hole mass: 0.03 per electron mass
mean inverse electron mass: 0.88 per electron mass

Polymorph F2 at 200 K: F2-1 100%. That is 1.0 effective orderings, and DFT moved under 0.05% of the weight.
volume: 13.76 Å³/atom, spread 0.00 (13.76)
r²SCAN+rVV10 gap: 5.530 eV, spread 0.001 (5.530)
r²SCAN+rVV10 direct gap: 5.571 eV, spread 0.001 (5.571)
gap in the hybrid: 9.829 eV, spread 0.001 (9.829)
mean inverse hole mass: 0.03 per electron mass, spread 0.00 (0.03)
mean inverse electron mass: 0.88 per electron mass, spread 0.00 (0.88)

Polymorph F2 at 300 K: F2-1 100%. That is 1.0 effective orderings, and DFT moved 0.1% of the weight.
volume: 13.76 Å³/atom, spread 0.00 (13.76)
r²SCAN+rVV10 gap: 5.530 eV, spread 0.004 (5.530)
r²SCAN+rVV10 direct gap: 5.571 eV, spread 0.005 (5.571)
gap in the hybrid: 9.828 eV, spread 0.004 (9.828)
mean inverse hole mass: 0.03 per electron mass, spread 0.00 (0.03)
mean inverse electron mass: 0.88 per electron mass, spread 0.01 (0.88)

Polymorph F2 at 450 K: F2-1 97%, F2-3 3.2%. That is 1.1 effective orderings, and DFT moved 0.5% of the weight.
volume: 13.76 Å³/atom, spread 0.00 (13.76)
r²SCAN+rVV10 gap: 5.528 eV, spread 0.009 (5.528)
r²SCAN+rVV10 direct gap: 5.569 eV, spread 0.012 (5.568)
gap in the hybrid: 9.827 eV, spread 0.011 (9.826)
mean inverse hole mass: 0.03 per electron mass, spread 0.00 (0.03)
mean inverse electron mass: 0.88 per electron mass, spread 0.02 (0.89)

Polymorph F2 at 600 K: F2-1 92%, F2-3 8.4%. That is 1.2 effective orderings, and DFT moved 0.9% of the weight.
volume: 13.76 Å³/atom, spread 0.00 (13.76)
r²SCAN+rVV10 gap: 5.526 eV, spread 0.015 (5.525)
r²SCAN+rVV10 direct gap: 5.565 eV, spread 0.019 (5.565)
gap in the hybrid: 9.823 eV, spread 0.017 (9.823)
mean inverse hole mass: 0.03 per electron mass, spread 0.00 (0.03)
mean inverse electron mass: 0.89 per electron mass, spread 0.02 (0.89)

Polymorph F2 at 750 K: F2-1 86%, F2-3 14%. That is 1.3 effective orderings, and DFT moved 1.1% of the weight.
volume: 13.76 Å³/atom, spread 0.00 (13.77)
r²SCAN+rVV10 gap: 5.522 eV, spread 0.019 (5.522)
r²SCAN+rVV10 direct gap: 5.561 eV, spread 0.024 (5.560)
gap in the hybrid: 9.820 eV, spread 0.022 (9.819)
mean inverse hole mass: 0.02 per electron mass, spread 0.00 (0.02)
mean inverse electron mass: 0.89 per electron mass, spread 0.03 (0.90)

Polymorph F2 at 900 K: F2-1 80%, F2-3 20%. That is 1.5 effective orderings, and DFT moved 1.2% of the weight.
volume: 13.77 Å³/atom, spread 0.00 (13.77)
r²SCAN+rVV10 gap: 5.519 eV, spread 0.021 (5.518)
r²SCAN+rVV10 direct gap: 5.557 eV, spread 0.028 (5.556)
gap in the hybrid: 9.816 eV, spread 0.025 (9.815)
mean inverse hole mass: 0.02 per electron mass, spread 0.00 (0.02)
mean inverse electron mass: 0.90 per electron mass, spread 0.03 (0.90)

Polymorph F2 at 1050 K: F2-1 74%, F2-3 26%. That is 1.6 effective orderings, and DFT moved 1.2% of the weight.
volume: 13.77 Å³/atom, spread 0.00 (13.77)
r²SCAN+rVV10 gap: 5.516 eV, spread 0.023 (5.516)
r²SCAN+rVV10 direct gap: 5.553 eV, spread 0.030 (5.552)
gap in the hybrid: 9.812 eV, spread 0.027 (9.812)
mean inverse hole mass: 0.02 per electron mass, spread 0.00 (0.02)
mean inverse electron mass: 0.90 per electron mass, spread 0.04 (0.91)

Polymorph F2 at 1200 K: F2-1 69%, F2-3 31%. That is 1.8 effective orderings, and DFT moved 1.2% of the weight.
volume: 13.77 Å³/atom, spread 0.00 (13.77)
r²SCAN+rVV10 gap: 5.513 eV, spread 0.024 (5.513)
r²SCAN+rVV10 direct gap: 5.550 eV, spread 0.032 (5.549)
gap in the hybrid: 9.809 eV, spread 0.029 (9.809)
mean inverse hole mass: 0.02 per electron mass, spread 0.00 (0.02)
mean inverse electron mass: 0.91 per electron mass, spread 0.04 (0.91)

Polymorph F2 at 1500 K: F2-1 60%, F2-3 40%. That is 1.9 effective orderings, and DFT moved 1.1% of the weight.
volume: 13.77 Å³/atom, spread 0.00 (13.77)
r²SCAN+rVV10 gap: 5.509 eV, spread 0.026 (5.508)
r²SCAN+rVV10 direct gap: 5.544 eV, spread 0.034 (5.543)
gap in the hybrid: 9.804 eV, spread 0.031 (9.803)
mean inverse hole mass: 0.02 per electron mass, spread 0.01 (0.02)
mean inverse electron mass: 0.92 per electron mass, spread 0.04 (0.92)

Polymorph F2 at 1800 K: F2-1 53%, F2-3 47%. That is 2.0 effective orderings, and DFT moved 0.9% of the weight.
volume: 13.77 Å³/atom, spread 0.00 (13.77)
r²SCAN+rVV10 gap: 5.505 eV, spread 0.026 (5.505)
r²SCAN+rVV10 direct gap: 5.539 eV, spread 0.034 (5.538)
gap in the hybrid: 9.799 eV, spread 0.031 (9.799)
mean inverse hole mass: 0.02 per electron mass, spread 0.01 (0.02)
mean inverse electron mass: 0.92 per electron mass, spread 0.04 (0.92)

Polymorph F1, from its one ordering with a weight in DFT, F1-1:
volume: 14.10 Å³/atom
r²SCAN+rVV10 gap: 5.576 eV
r²SCAN+rVV10 direct gap: 5.588 eV
gap in the hybrid: 9.931 eV
mean inverse hole mass: 0.02 per electron mass
mean inverse electron mass: 0.89 per electron mass

Polymorph S6, which is taken as one ordered structure:
volume: 14.06 Å³/atom
r²SCAN+rVV10 gap: 5.213 eV
r²SCAN+rVV10 direct gap: 5.220 eV
gap in the hybrid: 9.488 eV
mean inverse hole mass: 0.01 per electron mass
mean inverse electron mass: 0.92 per electron mass

Polymorph S17, which is taken as one ordered structure:
volume: 13.99 Å³/atom
r²SCAN+rVV10 gap: 5.300 eV
r²SCAN+rVV10 direct gap: 5.359 eV
gap in the hybrid: 9.646 eV
mean inverse hole mass: 0.03 per electron mass
mean inverse electron mass: 0.87 per electron mass

Polymorph F3, from its one ordering with a weight in DFT, F3-1:
volume: 14.41 Å³/atom
r²SCAN+rVV10 gap: 5.556 eV
r²SCAN+rVV10 direct gap: 5.577 eV
gap in the hybrid: 9.889 eV
mean inverse hole mass: 0.03 per electron mass
mean inverse electron mass: 0.91 per electron mass

Polymorph S13, which is taken as one ordered structure:
volume: 13.99 Å³/atom
r²SCAN+rVV10 gap: 5.499 eV
r²SCAN+rVV10 direct gap: 5.549 eV
gap in the hybrid: 9.808 eV
mean inverse hole mass: 0.03 per electron mass
mean inverse electron mass: 0.90 per electron mass

Polymorph S18, which is taken as one ordered structure:
volume: 14.11 Å³/atom
r²SCAN+rVV10 gap: 5.350 eV
r²SCAN+rVV10 direct gap: 5.405 eV
gap in the hybrid: 9.658 eV
mean inverse hole mass: 0.03 per electron mass
mean inverse electron mass: 0.88 per electron mass

Polymorph S12, which is taken as one ordered structure:
volume: 14.21 Å³/atom
r²SCAN+rVV10 gap: 5.088 eV
r²SCAN+rVV10 direct gap: 5.088 eV
gap in the hybrid: 9.379 eV
mean inverse hole mass: 0.01 per electron mass
mean inverse electron mass: 0.91 per electron mass

Polymorph S34, which is taken as one ordered structure:
volume: 14.25 Å³/atom
r²SCAN+rVV10 gap: 5.374 eV
r²SCAN+rVV10 direct gap: 5.380 eV
gap in the hybrid: 9.633 eV
mean inverse hole mass: 0.01 per electron mass
mean inverse electron mass: 0.89 per electron mass

Polymorph S66, which is taken as one ordered structure:
volume: 13.91 Å³/atom
r²SCAN+rVV10 gap: 5.369 eV
r²SCAN+rVV10 direct gap: 5.370 eV
gap in the hybrid: 9.679 eV
mean inverse hole mass: 0.01 per electron mass
mean inverse electron mass: 0.87 per electron mass

Polymorph S57, which is taken as one ordered structure:
volume: 14.04 Å³/atom
r²SCAN+rVV10 gap: 5.473 eV
r²SCAN+rVV10 direct gap: 5.487 eV
gap in the hybrid: 9.756 eV
mean inverse hole mass: 0.01 per electron mass
mean inverse electron mass: 0.92 per electron mass

Polymorph S906, which is taken as one ordered structure:
volume: 13.78 Å³/atom
r²SCAN+rVV10 gap: 5.623 eV
r²SCAN+rVV10 direct gap: 5.625 eV
gap in the hybrid: 10.005 eV
mean inverse hole mass: 0.06 per electron mass
mean inverse electron mass: 1.15 per electron mass

The average r²SCAN+rVV10 gap of polymorph F2 at 300 K, as each ordering's share times its value:
F2-1: 0.9956 × 5.530 = 5.5056
F2-3: 0.0044 × 5.477 = 0.0244
The sum is 5.5299 over shares of 1.0000, which gives 5.530 eV.

The average r²SCAN+rVV10 gap of polymorph F2 at 900 K, as each ordering's share times its value:
F2-1: 0.7952 × 5.530 = 4.3974
F2-3: 0.2048 × 5.477 = 1.1217
The sum is 5.5191 over shares of 1.0000, which gives 5.519 eV.

The mean density of states of polymorph F1 at 300 K, per eV and atom, every 0.2 eV from -8 eV, with each ordering's valence top or Fermi level at 0:
0.00 0.00 0.00 0.00 0.00 0.00 0.00 0.00 0.00 0.00 0.00 0.00 0.03 0.33 0.31 0.02 0.08 0.31 0.37 0.45 0.54 0.56 0.74 0.87 0.86 0.69 0.68 0.78 1.00 1.20 1.41 1.49 1.48 1.70 1.60 1.57 1.40 1.25 1.00 0.67 0.38 0.02 0.00 0.00 0.00 0.00 0.00 0.00 0.00 0.00 0.00 0.00 0.00 0.00 0.00 0.00 0.00 0.00 0.00 0.00 0.00 0.00 0.00 0.00 0.00 0.00 0.00 0.00 0.02 0.09 0.30 0.54 0.63 0.37 0.36 0.28 0.27 0.21 0.11 0.18 0.07 0.08 0.16 0.14 0.22 0.10 0.13 0.20 0.26 0.21 0.22 0.25 0.27 0.31 0.30 0.34 0.30 0.29 0.25 0.22 0.22 0.23 0.24 0.26 0.23 0.21 0.25 0.28 0.30 0.32 0.23

The mean density of states of polymorph F1 at 900 K, per eV and atom, every 0.2 eV from -8 eV, with each ordering's valence top or Fermi level at 0:
0.00 0.00 0.00 0.00 0.00 0.00 0.00 0.00 0.00 0.00 0.00 0.00 0.03 0.33 0.31 0.02 0.08 0.31 0.37 0.45 0.54 0.56 0.74 0.87 0.86 0.69 0.68 0.78 1.00 1.20 1.41 1.49 1.48 1.70 1.60 1.57 1.40 1.25 1.00 0.67 0.38 0.02 0.00 0.00 0.00 0.00 0.00 0.00 0.00 0.00 0.00 0.00 0.00 0.00 0.00 0.00 0.00 0.00 0.00 0.00 0.00 0.00 0.00 0.00 0.00 0.00 0.00 0.00 0.02 0.09 0.30 0.54 0.63 0.37 0.36 0.28 0.27 0.21 0.11 0.18 0.07 0.08 0.16 0.14 0.22 0.10 0.13 0.20 0.26 0.21 0.22 0.25 0.27 0.31 0.30 0.34 0.30 0.29 0.25 0.22 0.22 0.23 0.24 0.26 0.23 0.21 0.25 0.28 0.30 0.32 0.23

The mean density of states of polymorph F2 at 300 K, per eV and atom, every 0.2 eV from -8 eV, with each ordering's valence top or Fermi level at 0:
0.00 0.00 0.00 0.00 0.00 0.00 0.00 0.00 0.00 0.00 0.00 0.00 0.03 0.34 0.30 0.02 0.16 0.29 0.36 0.46 0.51 0.66 0.74 0.85 0.85 0.71 0.71 0.86 0.98 1.14 1.41 1.50 1.51 1.63 1.57 1.62 1.41 1.12 0.97 0.61 0.44 0.02 0.00 0.00 0.00 0.00 0.00 0.00 0.00 0.00 0.00 0.00 0.00 0.00 0.00 0.00 0.00 0.00 0.00 0.00 0.00 0.00 0.00 0.00 0.00 0.00 0.00 0.00 0.02 0.12 0.32 0.53 0.52 0.46 0.35 0.39 0.22 0.16 0.11 0.17 0.06 0.01 0.13 0.28 0.15 0.15 0.24 0.20 0.18 0.14 0.22 0.27 0.30 0.31 0.32 0.28 0.30 0.24 0.23 0.23 0.20 0.23 0.23 0.24 0.23 0.24 0.27 0.28 0.29 0.27 0.28

The mean density of states of polymorph F2 at 900 K, per eV and atom, every 0.2 eV from -8 eV, with each ordering's valence top or Fermi level at 0:
0.00 0.00 0.00 0.00 0.00 0.00 0.00 0.00 0.00 0.00 0.00 0.00 0.03 0.33 0.28 0.06 0.18 0.30 0.38 0.45 0.52 0.66 0.72 0.85 0.84 0.70 0.73 0.87 0.99 1.16 1.40 1.47 1.50 1.61 1.55 1.60 1.37 1.15 1.01 0.63 0.42 0.02 0.00 0.00 0.00 0.00 0.00 0.00 0.00 0.00 0.00 0.00 0.00 0.00 0.00 0.00 0.00 0.00 0.00 0.00 0.00 0.00 0.00 0.00 0.00 0.00 0.00 0.00 0.03 0.16 0.36 0.52 0.49 0.45 0.33 0.36 0.21 0.16 0.12 0.18 0.08 0.06 0.14 0.26 0.14 0.12 0.22 0.19 0.20 0.14 0.20 0.28 0.31 0.31 0.32 0.28 0.29 0.24 0.23 0.24 0.20 0.23 0.23 0.23 0.23 0.24 0.27 0.28 0.29 0.27 0.27

The mean density of states of polymorph F3 at 300 K, per eV and atom, every 0.2 eV from -8 eV, with each ordering's valence top or Fermi level at 0:
0.00 0.00 0.00 0.00 0.00 0.00 0.00 0.00 0.00 0.00 0.00 0.00 0.05 0.36 0.26 0.02 0.16 0.24 0.37 0.48 0.53 0.59 0.69 0.95 0.92 0.66 0.63 0.77 1.01 1.25 1.44 1.50 1.54 1.75 1.55 1.77 1.30 1.12 0.90 0.60 0.36 0.02 0.00 0.00 0.00 0.00 0.00 0.00 0.00 0.00 0.00 0.00 0.00 0.00 0.00 0.00 0.00 0.00 0.00 0.00 0.00 0.00 0.00 0.00 0.00 0.00 0.00 0.00 0.02 0.06 0.20 0.59 0.73 0.41 0.42 0.32 0.23 0.14 0.10 0.17 0.07 0.04 0.21 0.17 0.15 0.17 0.14 0.18 0.23 0.18 0.31 0.21 0.26 0.37 0.34 0.33 0.32 0.24 0.24 0.23 0.21 0.23 0.28 0.25 0.23 0.26 0.32 0.29 0.32 0.30 0.26

The mean density of states of polymorph F3 at 900 K, per eV and atom, every 0.2 eV from -8 eV, with each ordering's valence top or Fermi level at 0:
0.00 0.00 0.00 0.00 0.00 0.00 0.00 0.00 0.00 0.00 0.00 0.00 0.05 0.36 0.26 0.02 0.16 0.24 0.37 0.48 0.53 0.59 0.69 0.95 0.92 0.66 0.63 0.77 1.01 1.25 1.44 1.50 1.54 1.75 1.55 1.77 1.30 1.12 0.90 0.60 0.36 0.02 0.00 0.00 0.00 0.00 0.00 0.00 0.00 0.00 0.00 0.00 0.00 0.00 0.00 0.00 0.00 0.00 0.00 0.00 0.00 0.00 0.00 0.00 0.00 0.00 0.00 0.00 0.02 0.06 0.20 0.59 0.73 0.41 0.42 0.32 0.23 0.14 0.10 0.17 0.07 0.04 0.21 0.17 0.15 0.17 0.14 0.18 0.23 0.18 0.31 0.21 0.26 0.37 0.34 0.33 0.32 0.24 0.24 0.23 0.21 0.23 0.28 0.25 0.23 0.26 0.32 0.29 0.32 0.30 0.26

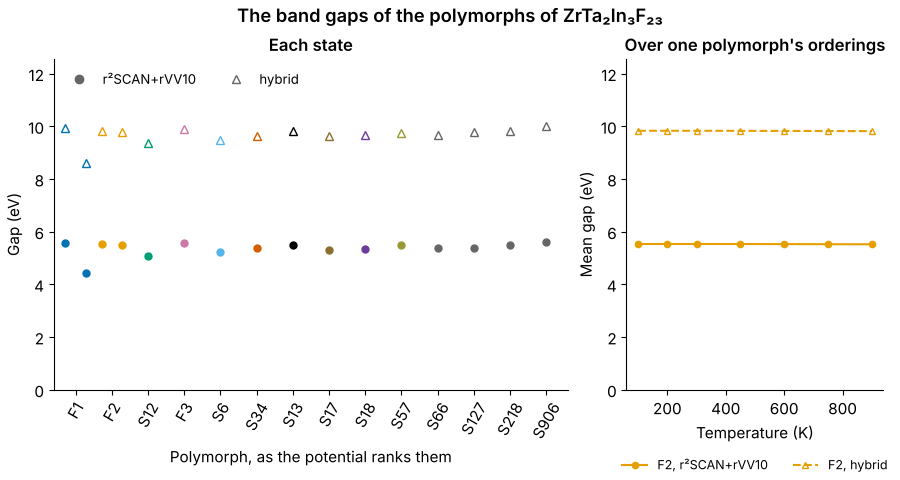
Left, the gaps of each polymorph's states that have DFT, with the hybrid's as triangles; in r²SCAN+rVV10 F1 has 4.42 to 5.58 eV, counting the cell that began quasirandom. Right, each polymorph with shared sites averaged over its own static orderings alone, with their spread shaded. In r²SCAN+rVV10 F2 has 5.53 eV at 300 K and 5.52 at 900 K.

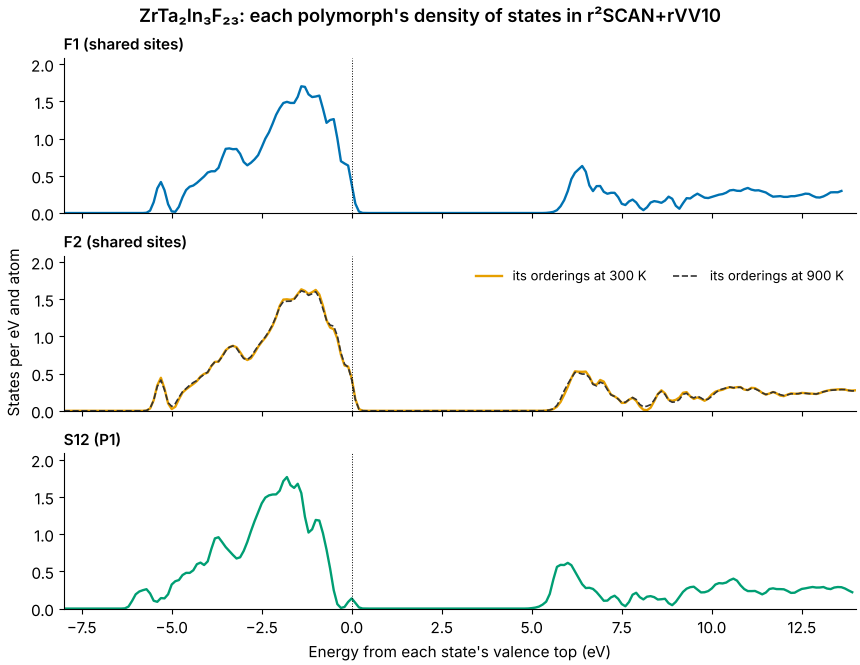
The density of states of F1, F2 and S12, the lowest 3 polymorphs in the potential at 300 K that have DFT. F2 is averaged over its own static orderings, as weighted at 300 and 900 K. Each state's valence top is put at 0, and each is smeared by 0.1 eV.
